# Powder patterns and thermal motion: ErAs3O9, polymorph S1

DFT here is VASP in r²SCAN+rVV10.

The nominal charges in ErAs3O9 are Er +3, As +5 and O -2.

The phonons here are calculated in the learned interatomic potential that was used for the structure search.

A powder pattern is how a laboratory would recognise the phase. The lines' places follow from the cell by Bragg's law, λ = 2d sin θ, and their strengths from the structure factor F = Σ f·exp(−2π² g·U·g)·exp(2πi g·r), summed over the atoms. Here g is the reciprocal vector of length 1/d, r an atom's place, U its tensor of mean square displacements, and f its scattering strength. For X-rays f starts at the atomic number and falls with sin θ/λ, and for neutrons it's a fixed length, which doesn't grow with the atomic number. Both come from standard tables for neutral, natural atoms. The wavelength is set to λ = 1.5406 Å (copper Kα₁) throughout.

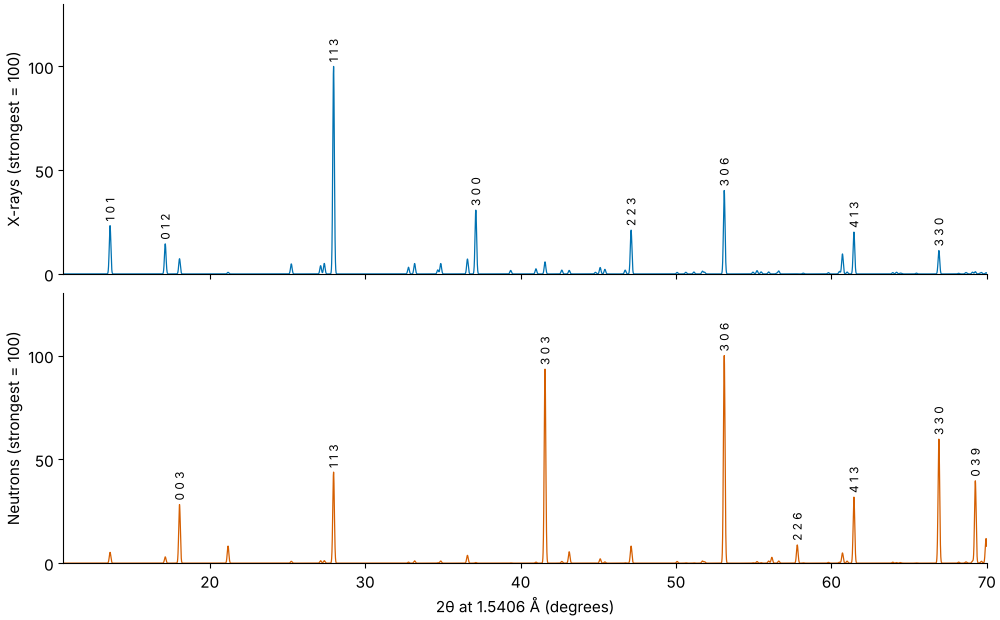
The calculated powder pattern of S1, for X-rays (top) and neutrons (bottom). Lines are given a full width of 0.12°, and some strong peaks are labelled, in the conventional cell of S1, by the reflection that adds the most at their top.

## Polymorph S1

DFT's static cell, in R-3m, has a = 8.357, b = 8.357 and c = 14.693 Å, with α = 90.0°, β = 90.0° and γ = 120.0°. The thermal strain comes from the learned potential's phonons in twelve strained cells. To first order it is the elastic compliance times Σ E·γ/V, where E is a mode's energy with its zero-point part, γ its Grüneisen tensor and V the volume. At 300 K that gives 0.31%, 0.31% and 0.23% along a, b and c. The cell then has a = 8.383, b = 8.383 and c = 14.726 Å, with α = 90.0°, β = 90.0° and γ = 120.0°, which is 0.9% larger in volume. The fractional coordinates are left as DFT's.

### Thermal motion

An atom of mass m has U = Σ E·e·e*/(m·ω²), averaged over the mesh's wave vectors and summed over the branches, where E is a mode's energy with its zero-point part and e the atom's part of its eigenvector. These come from the learned potential's harmonic phonons, on a mesh of 8×8×8. A finite mesh misses a little of the longest waves' motion. At 300 K the distinct sites have the following, in Å², with B = 8π²U for the mean.

| Element and Wyckoff letter | x | y | z | Least U | Middle | Greatest | Mean U | B |
| --- | --- | --- | --- | --- | --- | --- | --- | --- |
| O h | 0.7944 | 0.5887 | 0.4329 | 0.0041 | 0.0044 | 0.0087 | 0.0057 | 0.45 |
| O h | 0.8767 | 0.7534 | 0.2364 | 0.0038 | 0.0041 | 0.0074 | 0.0051 | 0.40 |
| O h | 0.8775 | 0.7550 | 0.5736 | 0.0041 | 0.0043 | 0.0083 | 0.0055 | 0.44 |
| As g | 0.0000 | 0.6680 | 0.5000 | 0.0029 | 0.0030 | 0.0047 | 0.0035 | 0.28 |
| Er c | 0.0000 | 0.0000 | 0.3315 | 0.0034 | 0.0058 | 0.0058 | 0.0050 | 0.40 |

| T (K) | Mean U of O | Mean U of As | Mean U of Er |
| --- | --- | --- | --- |
| 0 | 0.0026 | 0.0010 | 0.0010 |
| 100 | 0.0031 | 0.0015 | 0.0019 |
| 200 | 0.0042 | 0.0025 | 0.0034 |
| 300 | 0.0055 | 0.0035 | 0.0050 |
| 400 | 0.0069 | 0.0046 | 0.0066 |
| 600 | 0.0098 | 0.0068 | 0.0099 |
| 900 | 0.0144 | 0.0101 | 0.0148 |

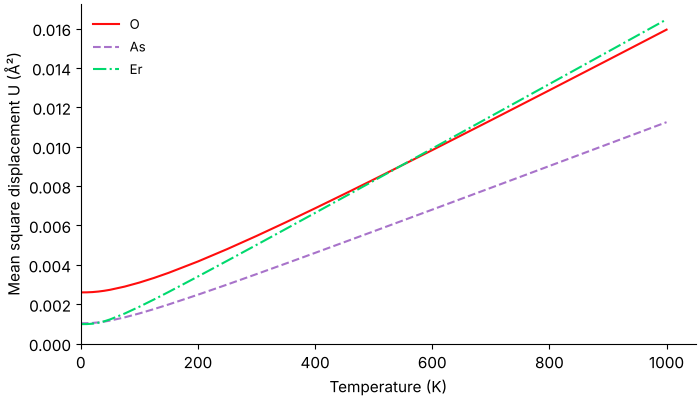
The harmonic mean square displacement along one direction in S1, averaged over directions and over each element's atoms. What remains at 0 K is zero-point motion.

### The strongest X-ray line, worked through

For 1 1 3, d = 3.1876 Å, so 2θ = 27.97° and sin θ/λ = 0.1569 per Å. Each element's sum is over its atoms in the calculated cell of 26, and holds their phases and thermal factors.

| Element | f (electrons) | Sum, real part | Imaginary part |
| --- | --- | --- | --- |
| O | 6.36 | 0.568 | 0.000 |
| As | 28.00 | 2.978 | 0.000 |
| Er | 60.09 | 1.980 | 0.000 |

Adding f times each sum gives |F| = 206.0 electrons. The line's strength is |F|² times the number of equivalent reflections, 12, times the Lorentz and polarisation factor (1 + cos²2θ)/(sin²θ·cos θ) = 31.4. Neutrons have the same form without the factor 1 + cos²2θ.

### Lines

From 2θ = 3.1° to 70°, 42 distinct reflections reach 1% of the strongest for X-rays or for neutrons. Reflections that overlap are listed apart.

| h k l | d (Å) | 2θ (°) | Equivalents | X-ray F (electrons) | X-ray strength (strongest = 100) | Neutron F (fm) | Neutron strength (strongest = 100) |
| --- | --- | --- | --- | --- | --- | --- | --- |
| 1 0 1 | 6.5116 | 13.59 | 6 | 66.6 | 23.3 | 9.3 | 6.1 |
| 0 1 2 | 5.1696 | 17.14 | 6 | 66.6 | 14.5 | 8.9 | 3.6 |
| 0 0 3 | 4.9087 | 18.06 | 2 | 86.6 | 7.3 | 49.3 | 33.3 |
| 1 1 0 | 4.1915 | 21.18 | 6 | 19.1 | 0.8 | 18.0 | 9.7 |
| 0 2 1 | 3.5245 | 25.25 | 6 | 57.5 | 4.8 | 7.0 | 1.0 |
| 1 0 4 | 3.2835 | 27.14 | 6 | 56.3 | 4.0 | 8.6 | 1.4 |
| 2 0 2 | 3.2558 | 27.37 | 6 | 64.1 | 5.1 | 8.8 | 1.4 |
| 1 1 3 | 3.1876 | 27.97 | 12 | 206.0 | 100.0 | 38.3 | 51.7 |
| 0 1 5 | 2.7292 | 32.79 | 6 | 62.1 | 3.2 | 6.7 | 0.6 |
| 2 1 1 | 2.6976 | 33.18 | 12 | 55.5 | 5.0 | 7.1 | 1.3 |
| 0 2 4 | 2.5848 | 34.68 | 6 | 51.1 | 1.9 | 4.7 | 0.3 |
| 1 2 2 | 2.5713 | 34.86 | 12 | 58.4 | 5.0 | 7.3 | 1.2 |
| 0 0 6 | 2.4544 | 36.58 | 2 | 180.7 | 7.2 | 35.3 | 4.4 |
| 3 0 0 | 2.4200 | 37.12 | 6 | 219.4 | 30.7 | 5.7 | 0.3 |
| 2 0 5 | 2.2871 | 39.36 | 6 | 55.1 | 1.7 | 3.9 | 0.1 |
| 2 1 4 | 2.2001 | 40.99 | 12 | 49.2 | 2.5 | 5.9 | 0.6 |
| 0 3 3 | 2.1705 | 41.57 | 6 | 40.3 | 0.8 | 68.0 | 39.2 |
| 3 0 3 | 2.1705 | 41.57 | 6 | 100.5 | 5.0 | 91.6 | 71.1 |
| 1 1 6 | 2.1180 | 42.65 | 12 | 44.4 | 1.8 | 7.8 | 1.0 |
| 2 2 0 | 2.0958 | 43.13 | 6 | 61.2 | 1.7 | 28.6 | 6.5 |
| 1 2 5 | 2.0077 | 45.12 | 12 | 61.2 | 3.1 | 12.9 | 2.5 |
| 1 3 1 | 1.9950 | 45.43 | 12 | 52.1 | 2.2 | 6.9 | 0.7 |
| 3 1 2 | 1.9422 | 46.73 | 12 | 49.1 | 1.8 | 3.8 | 0.2 |
| 2 2 3 | 1.9274 | 47.11 | 12 | 167.8 | 21.1 | 26.7 | 9.7 |
| 1 3 4 | 1.7666 | 51.70 | 12 | 47.1 | 1.3 | 10.2 | 1.2 |
| 0 3 6 | 1.7232 | 53.10 | 6 | 235.7 | 15.9 | 56.5 | 17.8 |
| 3 0 6 | 1.7232 | 53.10 | 6 | 292.0 | 24.3 | 133.9 | 100.0 |
| 3 1 5 | 1.6622 | 55.22 | 12 | 55.3 | 1.6 | 9.3 | 0.9 |
| 2 0 8 | 1.6417 | 55.96 | 6 | 61.6 | 1.0 | 15.2 | 1.2 |
| 0 0 9 | 1.6362 | 56.17 | 2 | 12.7 | 0.0 | 44.0 | 3.3 |
| 2 3 2 | 1.6245 | 56.61 | 12 | 53.6 | 1.4 | 10.9 | 1.2 |
| 2 2 6 | 1.5938 | 57.80 | 12 | 10.9 | 0.1 | 32.5 | 10.3 |
| 1 2 8 | 1.5287 | 60.52 | 12 | 53.6 | 1.2 | 7.7 | 0.5 |
| 1 1 9 | 1.5242 | 60.71 | 12 | 151.1 | 9.6 | 25.3 | 5.8 |
| 3 2 4 | 1.5175 | 61.01 | 12 | 47.1 | 0.9 | 11.3 | 1.1 |
| 1 4 3 | 1.5077 | 61.45 | 12 | 135.8 | 7.6 | 3.3 | 0.1 |
| 4 1 3 | 1.5077 | 61.45 | 12 | 175.0 | 12.6 | 64.9 | 37.4 |
| 3 3 0 | 1.3972 | 66.92 | 6 | 257.3 | 11.3 | 133.8 | 70.4 |
| 3 1 8 | 1.3586 | 69.08 | 12 | 51.5 | 0.8 | 12.6 | 1.2 |
| 0 3 9 | 1.3555 | 69.26 | 6 | 81.3 | 1.1 | 111.6 | 46.7 |
| 4 2 2 | 1.3488 | 69.65 | 12 | 46.7 | 0.7 | 12.0 | 1.1 |
| 3 3 3 | 1.3438 | 69.95 | 12 | 44.4 | 0.6 | 43.5 | 14.0 |

## Limits

Texture, absorption, anomalous scattering and diffuse scattering are left out. With the force constants interpolated between the supercell's own wave vectors, S1 has imaginary modes down to 0.16i THz, which are left out of any sum that meets them. At q = (0, 0, −1/4) in the conventional cell's reciprocal axes, interpolation gives 0.16i THz, and a supercell that holds that wave vector gives 0.51 THz. So that mode is an artefact of the interpolation. No separate long-range electric term is added to the phonons, so the splitting of longitudinal from transverse optical modes is missing at Γ and rough near it.
